# Growing a film: the amorphous limit and substrates: FrMnCl3, polymorph S46

The nominal charges in FrMnCl3 are Fr +1, Mn +2 and Cl -1.

Five copies of S1, of 120 atoms each, were melted in the learned potential at 2500 K, which is superheated and no melting point, and held there for 4 ps. Each liquid was relaxed as it stood, and also cooled from 1875 to 500 K at 85.9 K/ps and then relaxed.

To melt it, the crystal was expanded and heated in steps. The slowest element's mean square displacement in each step, as the median of the five, and then in each held liquid over its second half:
```
1200 K  0.68 Å²
1600 K  1.13 Å²
2000 K  2.49 Å²
2500 K  5.19 Å²
in the liquids: 9.9 8.5 10.0 8.5 8.5 Å²
```

Energies in meV/atom at 0 K. Strongest Bragg peak (S1 has 0.85; above 0.5 not counted as a glass). Share of the nominal anions bonded to another one.
```
melt  quench   E - E(S1)  V/V(S1)  Bragg peak  paired anions
   1  at once     +124.2     1.06        0.14           0.00
   2  at once     +134.0     1.03        0.15           0.00
   3  at once     +147.0     1.06        0.15           0.00
   4  at once     +143.6     1.04        0.16           0.00
   5  at once     +125.2     1.04        0.15           0.00
   1  cooled      +108.8     1.11        0.14           0.00
   2  cooled      +110.5     1.05        0.11           0.00
   3  cooled       +92.3     1.09        0.12           0.00
   4  cooled      +108.7     1.06        0.12           0.00
   5  cooled      +125.6     1.08        0.17           0.00
at once: 5 glasses, lowest +124.2, mean +134.8, standard deviation 10.4
cooled: 5 glasses, lowest +92.3, mean +109.2, standard deviation 11.8
```

The samples are small and were cooled in picoseconds, so a real amorphous film would lie lower, and the limit is an upper bound. The standard deviation is between melts, and leaves out the error of the potential. Only lattices were compared, with nothing calculated of the interface or of reactions at it. Matches in large cells often arise by chance.

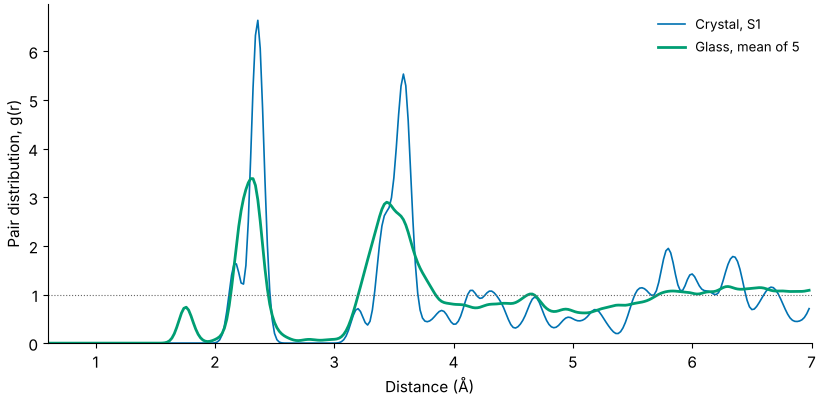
The pair distribution of all atoms in S1 and in the cooled glasses, broadened by 0.05 Å.

Each close polymorph's matches follow. Planes are indexed in the conventional cell on the first line, and a positive strain stretches the film.

```
S46: P1, a b c 7.308 9.574 9.580, angles 80.6 67.7 67.7, from DFT
substrate  face        film plane  cells, film:substrate  area (Å²)  film's strains (%)
InP        (1 1 1)     (0 1 1)                       1:6       90.0  +0.81 -1.34
Pt         (1 1 1)     (0 1 1)                      1:14       93.6  +2.77 +0.58
substrates that match: 2 of 29
```

```
S34: P6_3/mmc, a b c 7.298 7.298 12.000, angles 90.0 90.0 120.0, from DFT
substrate  face        film plane  cells, film:substrate  area (Å²)  film's strains (%)
Pt         (1 1 1)     (0 0 1)                       1:7       46.8  +0.71 +0.71
InP        (1 1 1)     (0 0 1)                       1:3       45.0  -1.22 -1.22
substrates that match: 2 of 29
```

```
S5: P1, a b c 7.310 9.571 9.576, angles 80.5 67.6 67.6, from DFT
substrate  face        film plane  cells, film:substrate  area (Å²)  film's strains (%)
InP        (1 1 1)     (0 1 1)                       1:6       90.0  +0.93 -1.38
Pt         (1 1 1)     (0 1 1)                      1:14       93.6  +2.89 +0.54
substrates that match: 2 of 29
```

```
S33: C2/m, a b c 13.207 7.623 6.421, angles 90.0 106.8 90.0, from DFT
substrate  face        film plane  cells, film:substrate  area (Å²)  film's strains (%)
Cu         (1 1 1)     (0 0 1)                       1:9       49.4  -0.91 -0.94
BaF2       (1 1 1)     (0 0 1)                       1:3       49.4  -0.94 -0.96
CaF2       (1 1 1)     (0 0 1)                       1:4       50.7  +0.41 +0.39
Au         (1 1 1)     (0 0 1)                       1:7       51.0  +0.70 +0.67
Si         (1 1 1)     (0 0 1)                       1:4       51.2  +0.82 +0.80
GaP        (1 1 1)     (0 0 1)                       1:4       51.2  +0.90 +0.88
substrates that match: 12 of 29, the first 6 shown
```

```
S24: P1, a b c 7.359 7.913 9.042, angles 103.2 105.0 97.4, from DFT
substrate  face        film plane  cells, film:substrate  area (Å²)  film's strains (%)
MgO        (1 1 0)     (0 1 0)                       1:5       62.0  -1.07 -2.54
Cu         (1 1 1)     (0 1 0)                      1:12       65.9  +2.80 -0.29
substrates that match: 2 of 29
```

```
S19: P1, a b c 8.097 8.956 9.938, angles 72.3 87.9 72.4, from DFT
substrate  face        film plane  cells, film:substrate  area (Å²)  film's strains (%)
Al2O3      (1 1 -2 0)  (0 0 1)                       1:2       71.1  +1.62 +1.23
Cu         (1 1 1)     (1 0 -1)                     1:20      109.8  +2.18 +1.32
MgO        (0 0 1)     (1 0 -1)                     1:12      105.2  +1.74 -2.54
substrates that match: 3 of 29
```

```
S15: P1, a b c 9.111 9.156 9.391, angles 63.9 69.9 65.2, from DFT
substrate  face        film plane  cells, film:substrate  area (Å²)  film's strains (%)
MgO        (0 0 1)     (0 1 0)                       1:9       78.9  +0.98 -2.81
substrates that match: 1 of 29
```

```
S20: P1, a b c 7.230 8.307 9.384, angles 111.4 112.5 90.1, from DFT
substrate  face        film plane  cells, film:substrate  area (Å²)  film's strains (%)
InP        (1 1 1)     (0 0 1)                       1:4       60.0  +0.23 -0.30
Al2O3      (0 0 0 1)   (0 0 1)                       2:6      117.2  -0.96 -1.48
AlN        (0 0 0 1)   (0 0 1)                      2:14      116.6  -1.21 -1.73
MgF2       (1 1 0)     (0 0 1)                       2:6      118.1  +0.63 -2.27
SiC        (0 0 0 1)   (0 0 1)                      2:14      114.6  -2.08 -2.60
LiF        (0 0 1)     (0 0 1)                      2:15      118.6  +1.56 -2.76
substrates that match: 6 of 29
```

```
S1: P1, a b c 7.271 9.784 15.176, angles 83.6 76.7 68.9, from DFT
substrate  face        film plane  cells, film:substrate  area (Å²)  film's strains (%)
Pt         (1 1 1)     (0 0 1)                      1:10       66.8  +2.78 -2.00
InP        (1 1 1)     (0 1 0)                       1:7      105.0  -0.55 -1.66
substrates that match: 2 of 29
```

```
S6: P1, a b c 7.274 9.131 9.425, angles 117.9 112.4 90.2, from DFT
substrates that match: 0 of 29
```

```
S4: P1, a b c 7.342 9.648 23.166, angles 96.9 90.4 112.0, from DFT
substrates that match: 0 of 29
```

```
S3: P1, a b c 7.182 7.183 9.187, angles 81.7 89.6 89.6, from DFT
substrate  face        film plane  cells, film:substrate  area (Å²)  film's strains (%)
LiF        (0 0 1)     (0 0 1)                      2:13      102.8  +0.16 -0.52
TiO2       (0 0 1)     (0 0 1)                       2:5      105.0  +1.23 +0.54
MgF2       (0 0 1)     (0 0 1)                       2:5      105.6  +1.50 +0.81
CdTe       (0 0 1)     (0 0 1)                       2:5      106.4  +1.89 +1.20
KBr        (0 0 1)     (0 0 1)                       2:5      106.8  +2.10 +1.41
substrates that match: 5 of 29
```

Those substrates' conventional cells, in Å, as relaxed in r²SCAN+rVV10:
```
InP      F-43m     5.887 5.887 5.887
Pt       Fm-3m     3.929 3.929 3.929
Cu       Fm-3m     3.561 3.561 3.561
BaF2     Fm-3m     6.166 6.166 6.166
CaF2     Fm-3m     5.413 5.413 5.413
Au       Fm-3m     4.103 4.103 4.103
Si       Fd-3m     5.434 5.434 5.434
GaP      F-43m     5.439 5.439 5.439
MgO      Fm-3m     4.187 4.187 4.187
Al2O3    R-3c      4.750 4.750 12.962
AlN      P6_3mc    3.101 3.101 4.969
MgF2     P4_2/mnm  4.595 4.595 3.030
SiC      P6_3mc    3.074 3.074 10.063
LiF      Fm-3m     3.977 3.977 3.977
TiO2     P4_2/mnm  4.583 4.583 2.951
CdTe     F-43m     6.523 6.523 6.523
KBr      Fm-3m     6.537 6.537 6.537
```
